# Inelastic neutron scattering: Na4Li4In5Cu5P6, polymorph F1

The nominal charges in Na4Li4In5Cu5P6 are Na +1, Li +1, In +1, Cu +1 and P -3.

The phonons here are calculated in the learned interatomic potential that was used for the structure search.

A neutron that creates a phonon loses that phonon's energy, so the scattering at each momentum transfer Q maps the spectrum. For one mode of angular frequency ω and eigenvector e, the strength is |Σ b·exp(−Q·U·Q/2)·(Q·e)/√m|²·(n + 1)·ħ/(2ω). Σ runs over the primitive cell's N atoms, b is the natural element's coherent scattering length in pymatgen's table, U the atom's mean square displacement, m its mass and n the mode's occupation. The dynamical matrix is taken at Q with the atoms' positions in its phases, so e already holds the phase factor through which the atoms interfere. S(Q, E) is the sum of the strengths in an energy bin, averaged over the directions of Q, and divided by N and by the bin's width. Modes under 0.1 THz are left out.

Polymorph F1's values are those of ordering F1-1 (Pm, 48 atoms) alone. It stands for 100% of the weight at 300 K, which is its own and that of any other orderings that weren't calculated and are assigned to it. It is periodic, so disorder among the sites isn't included.

## Polymorph F1

The phonons are the learned potential's, from a supercell of 2592 atoms. In each of 40 shells of Q, 0.25 1/Å thick, 100 vectors were drawn at random. The table gives S(Q, E) in thousandths of fm² per meV and atom, averaged over ranges of Q in 1/Å. Empty rows are skipped. Below the optical modes the scattering comes from few of the vectors, and is the least sure. Warming fills the low modes, but its thermal factor also weakens every one-phonon line, so the warm spectrum can lie under the cold one at high energies.

| Energy (meV) | 20 K, Q 0 to 2 | 20 K, Q 2 to 4 | 20 K, Q 4 to 6 | 20 K, Q 6 to 8 | 20 K, Q 8 to 10 | 300 K, Q 2 to 10 |
| --- | --- | --- | --- | --- | --- | --- |
| 0.0 to 1.5 | 0.1 | 1.0 | 8.6 | 11.0 | 12.6 | 55.7 |
| 1.5 to 3.0 | 0.5 | 3.8 | 14.0 | 23.8 | 26.6 | 87.1 |
| 3.0 to 4.4 | 1.3 | 17.1 | 41.1 | 72.7 | 100.2 | 175.6 |
| 4.4 to 5.9 | 2.2 | 26.0 | 63.0 | 120.3 | 168.1 | 229.3 |
| 5.9 to 7.4 | 2.5 | 30.9 | 78.6 | 144.7 | 205.3 | 250.9 |
| 7.4 to 8.9 | 3.1 | 34.9 | 85.2 | 160.9 | 228.5 | 244.9 |
| 8.9 to 10.3 | 3.4 | 40.7 | 99.4 | 181.7 | 272.0 | 259.0 |
| 10.3 to 11.8 | 4.0 | 40.8 | 100.9 | 183.6 | 274.8 | 236.2 |
| 11.8 to 13.3 | 2.6 | 28.2 | 65.1 | 120.1 | 184.6 | 145.8 |
| 13.3 to 14.8 | 2.6 | 23.3 | 58.7 | 101.2 | 156.2 | 109.9 |
| 14.8 to 16.3 | 3.1 | 25.9 | 63.2 | 114.8 | 177.5 | 116.1 |
| 16.3 to 17.7 | 3.3 | 25.3 | 62.6 | 113.2 | 173.6 | 108.4 |
| 17.7 to 19.2 | 2.5 | 17.5 | 44.3 | 75.3 | 123.2 | 71.0 |
| 19.2 to 20.7 | 3.1 | 19.1 | 48.3 | 86.9 | 127.1 | 76.8 |
| 20.7 to 22.2 | 2.6 | 15.8 | 40.4 | 70.9 | 105.7 | 61.0 |
| 22.2 to 23.6 | 1.9 | 11.6 | 28.5 | 50.1 | 73.1 | 39.9 |
| 23.6 to 25.1 | 1.8 | 9.9 | 24.2 | 42.8 | 63.5 | 32.7 |
| 25.1 to 26.6 | 1.3 | 6.5 | 17.0 | 31.2 | 41.4 | 22.6 |
| 26.6 to 28.1 | 0.5 | 2.8 | 7.3 | 12.7 | 17.1 | 9.9 |
| 28.1 to 29.6 | 1.4 | 7.0 | 17.3 | 33.0 | 44.3 | 24.3 |
| 29.6 to 31.0 | 2.0 | 9.0 | 23.3 | 46.5 | 64.5 | 33.8 |
| 31.0 to 32.5 | 2.1 | 9.7 | 25.8 | 48.3 | 70.8 | 36.9 |
| 32.5 to 34.0 | 1.8 | 8.3 | 22.2 | 39.4 | 57.0 | 29.8 |
| 34.0 to 35.5 | 1.2 | 6.3 | 17.4 | 30.3 | 43.9 | 22.3 |
| 35.5 to 36.9 | 1.5 | 7.8 | 21.4 | 37.6 | 55.0 | 27.8 |
| 36.9 to 38.4 | 1.5 | 6.5 | 19.4 | 33.4 | 52.1 | 25.1 |
| 38.4 to 39.9 | 1.1 | 6.0 | 17.4 | 30.0 | 44.6 | 21.8 |
| 39.9 to 41.4 | 0.6 | 4.0 | 10.9 | 17.6 | 25.5 | 12.6 |
| 41.4 to 42.8 | 0.6 | 3.8 | 10.2 | 16.9 | 25.1 | 12.2 |
| 42.8 to 44.3 | 0.4 | 2.8 | 7.7 | 12.4 | 16.5 | 8.2 |
| 44.3 to 45.8 | 0.4 | 2.1 | 6.0 | 9.4 | 13.5 | 6.4 |
| 45.8 to 47.3 | 0.2 | 2.3 | 5.6 | 9.6 | 12.2 | 6.0 |
| 47.3 to 48.8 | 0.2 | 1.5 | 3.5 | 5.8 | 7.5 | 3.7 |
| 48.8 to 50.2 | 0.1 | 1.6 | 4.0 | 6.2 | 8.5 | 4.2 |
| 50.2 to 51.7 | 0.0 | 0.3 | 0.6 | 0.9 | 1.0 | 0.6 |
| 51.7 to 53.2 | 0.1 | 0.7 | 1.7 | 2.8 | 3.7 | 1.7 |
| 53.2 to 54.7 | 0.2 | 1.8 | 4.0 | 6.6 | 8.6 | 4.2 |
| 54.7 to 56.1 | 0.1 | 0.4 | 1.2 | 1.8 | 2.5 | 1.2 |
| 56.1 to 57.6 | 0.1 | 0.4 | 0.8 | 1.3 | 1.8 | 0.9 |

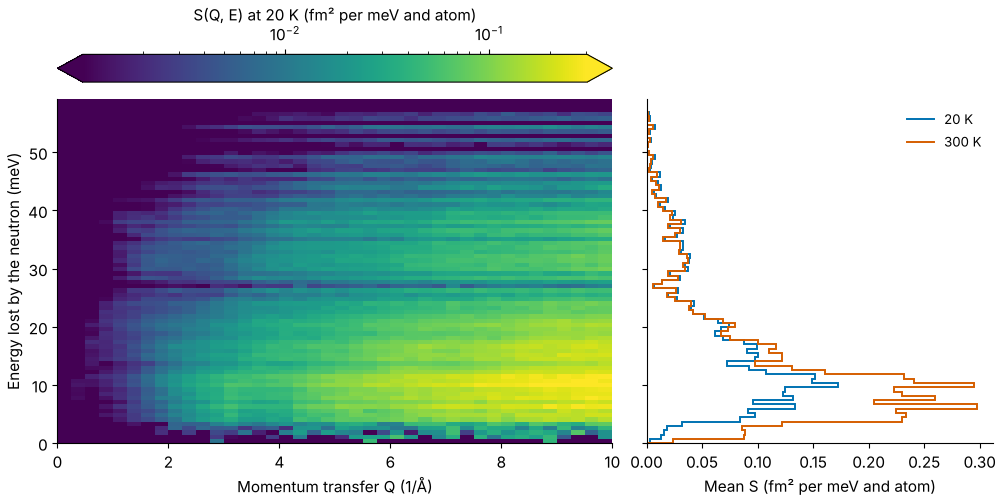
The coherent one-phonon scattering by a powder of F1 at 20 K (left, on a logarithmic scale), and its mean over Q from 2 to 10 1/Å at two temperatures (right). The speckle comes from sampling 100 vectors in each shell of Q.

These are the peaks of the mean spectrum at 20 K. A peak is a bin, 0.74 meV wide, that stands over three combined standard errors above the dip between it and any higher one. The search starts after the first bin that lies wholly above 0.1 THz, and at most the ten highest are listed.

| Energy (meV) | THz | S (fm² per meV and atom) | Standard error of S over ten batches of directions |
| --- | --- | --- | --- |
| 6.3 | 1.52 | 0.1336 | ±0.0016 |
| 7.8 | 1.88 | 0.1318 | ±0.0017 |
| 10.0 | 2.41 | 0.1725 | ±0.0015 |
| 15.1 | 3.66 | 0.1001 | ±0.0013 |
| 16.6 | 4.02 | 0.0995 | ±0.0008 |
| 20.3 | 4.91 | 0.0739 | ±0.0007 |
| 24.0 | 5.81 | 0.0429 | ±0.0004 |
| 29.9 | 7.23 | 0.0370 | ±0.0006 |
| 32.1 | 7.77 | 0.0388 | ±0.0007 |
| 38.0 | 9.20 | 0.0345 | ±0.0004 |

## Limits

As a test, six supercells were drawn from the harmonic phonons' own distribution of displacements, with zero-point motion. This is the rms force that the harmonic constants miss in them, as a share of the whole, at the first of 100, 300 and 600 K where it passes 40%. The test's supercell is smaller than the phonons', and has harmonic constants of its own. A large share need not shift an element's mean frequency much.

| T (K) | All atoms of F1 | Li | Na | P | Cu | In |
| --- | --- | --- | --- | --- | --- | --- |
| 600 | 39% | 41% | 38% | 37% | 45% | 34% |

The bars cover the sampling alone. Incoherent scattering, absorption, scattering by several phonons and the modes' widths are left out, as is which Q and E an instrument can reach. For these phonons DFT's structure of F1 was relaxed afresh in the learned potential, which changed it by 0.1% in volume and up to 0.34 Å in an atom's place. The phonons are those of the result, which can differ from the search's structure too. For Cu in F1 45% of the rms force isn't harmonic at 600 K, so that element's motion is rough from there. No separate long-range electric term is added to the phonons, so the splitting of longitudinal from transverse optical modes is missing at Γ and rough near it. Neutrons are strongly absorbed by natural In, and that absorption is left out.
